# Elastic constants: TbNd2Zr3, polymorph F1 (part 2 of 2)

Calculated with VASP (r²SCAN+rVV10).

TbNd2Zr3 is treated as an alloy, with no charges.

## Elastic constants of TbNd2Zr3, polymorph F1

The last point's cell, positions and forces are:

```
  volume of cell :      676.64
      direct lattice vectors                 reciprocal lattice vectors
     0.077895700 -0.000000000 -5.193048300    -0.002889127  0.000000000 -0.192608463
    -0.000000000 -5.401081600  0.000000000     0.000000000 -0.185148101  0.000000000
   -24.129547900  0.000000000  0.361943200    -0.041452291  0.000000000 -0.000621784

 POSITION                                       TOTAL-FORCE (eV/Angst)
 -----------------------------------------------------------------------------------
    -12.85432     -3.10788     -1.11240        -0.000002      0.000461     -0.000911
    -11.19733     -2.29320     -3.71871         0.000002     -0.000461      0.000911
     -8.08257     -0.40049     -1.15706        -0.000227      0.001382     -0.000294
    -14.48846     -0.42585     -1.09374        -0.000065      0.001009     -0.000925
    -15.96909     -5.00059     -3.67405         0.000227     -0.001382      0.000294
     -9.56319     -4.97523     -3.73737         0.000065     -0.001009      0.000925
    -12.81537     -4.99374     -3.70892        -0.000002     -0.000461     -0.000911
    -11.23628     -0.40734     -1.12218         0.000002      0.000461      0.000911
     -8.04362     -2.30005     -3.75358        -0.000227     -0.001382     -0.000294
    -14.44952     -2.27469     -3.69026        -0.000065     -0.001009     -0.000925
    -16.00803     -3.10103     -1.07752         0.000227      0.001382      0.000294
     -9.60214     -3.12639     -1.14084         0.000065      0.001009      0.000925
     -1.20072     -0.01552     -3.85727         0.000195      0.000311      0.000163
     -3.62153     -2.68351     -3.81775        -0.000835      0.000016     -0.000307
    -22.81198     -2.71607     -3.57036        -0.000195      0.000311     -0.000163
    -20.43013     -2.71757     -1.01336         0.000835     -0.000016      0.000307
     -1.23967     -2.68502     -1.26075         0.000195     -0.000311      0.000163
     -3.66047     -0.01703     -1.22122        -0.000835     -0.000016     -0.000307
    -22.85093     -5.38556     -0.97383        -0.000195     -0.000311     -0.000163
    -20.39118     -5.38405     -3.60988         0.000835      0.000016      0.000307
     -6.11111     -5.26025     -3.75965         0.000446     -0.000725     -0.000065
    -17.90160     -2.55971     -3.66798        -0.000446     -0.000725      0.000065
     -6.15005     -2.84137     -1.16313         0.000446      0.000725     -0.000065
    -17.94055     -0.14083     -1.07145        -0.000446      0.000725      0.000065
 -----------------------------------------------------------------------------------
    total drift:                               -0.000000     -0.000000     -0.000000
```

Strain 3 is ε₃ = 2%, ε₆ = 3%.

```
point 1
DAV:  16    -0.648486867467E+03    0.61747E-06   -0.20071E-06 12040   0.464E-03
   1 F= -.64848687E+03 E0= -.64848687E+03  d E =0.000000E+00
  in kB     -11.82112   -10.54043   -21.43161   -10.88390     0.00000     0.00000
  largest force 107.3 meV/Å
point 2
DAV:  15    -0.648514620806E+03   -0.10270E-05   -0.15886E-06 11736   0.567E-03
   1 F= -.64851462E+03 E0= -.64851462E+03  d E =0.000000E+00
  in kB      -9.60886    -9.86438   -19.97475    -6.85830     0.00000     0.00000
  largest force 41.9 meV/Å
point 3
DAV:  13    -0.648515985193E+03   -0.57015E-06   -0.16192E-06 10888   0.441E-03
   1 F= -.64851599E+03 E0= -.64851599E+03  d E =0.000000E+00
  in kB      -9.95107    -9.77834   -20.08509    -7.60469     0.00000     0.00000
  largest force 8.2 meV/Å
point 4
DAV:   8    -0.648516026958E+03    0.11512E-06   -0.50070E-06 14408   0.673E-03
   1 F= -.64851603E+03 E0= -.64851603E+03  d E =0.000000E+00
  in kB      -9.90842    -9.84461   -20.07649    -7.56389     0.00000     0.00000
  largest force 5.0 meV/Å
point 5
DAV:  14    -0.648516035569E+03   -0.20627E-08   -0.67726E-08  9304   0.967E-04
   1 F= -.64851604E+03 E0= -.64851604E+03  d E =0.000000E+00
  in kB      -9.95304    -9.83987   -20.09688    -7.49456     0.00000     0.00000
  largest force 1.7 meV/Å
point 6
DAV:  14    -0.648516035610E+03   -0.81345E-08   -0.17804E-08  9192   0.396E-04
   1 F= -.64851604E+03 E0= -.64851604E+03  d E =0.000000E+00
  in kB      -9.95234    -9.83883   -20.09653    -7.49466     0.00000     0.00000
  largest force 1.8 meV/Å
```

The last point's cell, positions and forces are:

```
  volume of cell :      704.25
      direct lattice vectors                 reciprocal lattice vectors
     0.000000000  0.000000000 -5.296909300     0.000000000  0.000000000 -0.188789338
    -0.082669600 -5.511307800  0.000000000     0.002722289 -0.181485972  0.000000000
   -24.129547900 -0.361943200  0.000000000    -0.041452291  0.000621784  0.000000000

 POSITION                                       TOTAL-FORCE (eV/Angst)
 -----------------------------------------------------------------------------------
    -12.91620     -3.36268     -1.32423        -0.000088     -0.001834     -0.000000
    -11.29601     -2.51057     -3.97268         0.000088      0.001834      0.000000
     -8.13655     -0.61344     -1.32423        -0.000876      0.000385      0.000000
    -14.50122     -0.62576     -1.32423        -0.000055     -0.001305      0.000000
    -16.07567     -5.25981     -3.97268         0.000876     -0.000385      0.000000
     -9.71100     -5.24749     -3.97268         0.000055      0.001305      0.000000
    -12.95877     -5.26242     -3.97268        -0.000629      0.001334      0.000000
    -11.25345     -0.61084     -1.32423         0.000629     -0.001334     -0.000000
     -8.17666     -2.51283     -3.97268        -0.000670      0.000328      0.000000
    -14.54641     -2.48371     -3.97268         0.000333     -0.001111      0.000000
    -16.03556     -3.36042     -1.32423         0.000670     -0.000328      0.000000
     -9.66581     -3.38954     -1.32423        -0.000333      0.001111      0.000000
     -1.27520     -0.05808     -3.97268        -0.000301      0.000192     -0.000000
     -3.76257     -2.81059     -3.97268        -0.000427      0.000076     -0.000000
    -22.90036     -3.09594     -3.97268         0.000198      0.000197     -0.000000
    -20.44965     -3.06266     -1.32423         0.000427     -0.000076     -0.000000
     -1.31186     -2.77731     -1.32423        -0.000198     -0.000197     -0.000000
     -3.69913     -0.09939     -1.32423        -0.000503     -0.000073     -0.000000
    -22.93702     -5.81517     -1.32423         0.000301     -0.000192     -0.000000
    -20.51308     -5.77386     -3.97268         0.000503      0.000073     -0.000000
     -6.30772     -5.52507     -3.97268        -0.000642     -0.000306     -0.000000
    -17.95236     -2.78375     -3.97268         0.000262      0.000002      0.000000
     -6.25986     -3.08950     -1.32423        -0.000262     -0.000002     -0.000000
    -17.90450     -0.34818     -1.32423         0.000642      0.000306     -0.000000
 -----------------------------------------------------------------------------------
    total drift:                                0.000000     -0.000000      0.000000
```

Strain 3 reversed is ε₃ = −2%, ε₆ = −3%.

```
point 1
DAV:  79    -0.648480639493E+03   -0.98385E-07   -0.14971E-06 11032   0.552E-03
   1 F= -.64848064E+03 E0= -.64848064E+03  d E =0.000000E+00
  in kB       6.32004     5.18153    16.93593    11.14741     0.00000     0.00000
  largest force 115.0 meV/Å
point 2
DAV:  15    -0.648508357366E+03   -0.99112E-06   -0.15985E-06 11552   0.556E-03
   1 F= -.64850836E+03 E0= -.64850836E+03  d E =0.000000E+00
  in kB       4.08884     3.93405    15.26178     6.93777     0.00000     0.00000
  largest force 35.3 meV/Å
point 3
DAV:  12    -0.648510227649E+03   -0.11907E-05   -0.28676E-06 12420   0.794E-03
   1 F= -.64851023E+03 E0= -.64851023E+03  d E =0.000000E+00
  in kB       4.10875     4.21202    15.38580     7.72216     0.00000     0.00000
  largest force 10.1 meV/Å
point 4
DAV:   9    -0.648510319710E+03    0.93109E-06   -0.72067E-06 16528   0.975E-03
   1 F= -.64851032E+03 E0= -.64851032E+03  d E =0.000000E+00
  in kB       4.27904     4.12944    15.39019     7.65983     0.00000     0.00000
  largest force 3.0 meV/Å
point 5
DAV:  14    -0.648510328558E+03    0.50313E-08   -0.70718E-08  9072   0.138E-03
   1 F= -.64851033E+03 E0= -.64851033E+03  d E =0.000000E+00
  in kB       4.26739     4.15780    15.39462     7.60199     0.00000     0.00000
  largest force 2.3 meV/Å
point 6
DAV:  14    -0.648510328599E+03   -0.76943E-08   -0.19518E-08  8680   0.408E-04
   1 F= -.64851033E+03 E0= -.64851033E+03  d E =0.000000E+00
  in kB       4.26670     4.15748    15.39453     7.60206     0.00000     0.00000
  largest force 1.8 meV/Å
```

The last point's cell, positions and forces are:

```
  volume of cell :      676.64
      direct lattice vectors                 reciprocal lattice vectors
     0.000000000  0.000000000 -5.089187300     0.000000000  0.000000000 -0.196495028
     0.082669600 -5.511307800 -0.000000000    -0.002722289 -0.181485972 -0.000000000
   -24.129547900  0.361943200  0.000000000    -0.041452291 -0.000621784 -0.000000000

 POSITION                                       TOTAL-FORCE (eV/Angst)
 -----------------------------------------------------------------------------------
    -12.83365     -3.00226     -1.27230         0.000067     -0.000157      0.000000
    -11.21323     -2.14710     -3.81689        -0.000067      0.000157      0.000000
     -8.09357     -0.23975     -1.27230         0.000537     -0.000392     -0.000000
    -14.51182     -0.26760     -1.27230        -0.000354      0.001751     -0.000000
    -15.95331     -4.90961     -3.81689        -0.000537      0.000392     -0.000000
     -9.53506     -4.88177     -3.81689         0.000354     -0.001751     -0.000000
    -12.78690     -4.90601     -3.81689        -0.000232      0.000090      0.000000
    -11.25998     -0.24336     -1.27230         0.000232     -0.000090     -0.000000
     -8.05277     -2.15161     -3.81689        -0.000110     -0.000920      0.000000
    -14.46564     -2.13154     -3.81689         0.000021      0.001679      0.000000
    -15.99411     -2.99775     -1.27230         0.000110      0.000920     -0.000000
     -9.58123     -3.01782     -1.27230        -0.000021     -0.001679      0.000000
     -1.17252     -5.48928     -3.81689        -0.000150     -0.000056     -0.000000
     -3.61692     -2.66921     -3.81689        -0.000061      0.000137      0.000000
    -22.83214     -2.45458     -3.81689         0.000076      0.000159      0.000000
    -20.42996     -2.48015     -1.27230         0.000061     -0.000137      0.000000
     -1.21474     -2.69478     -1.27230        -0.000076     -0.000159     -0.000000
     -3.59979     -5.45435     -1.27230        -0.000148      0.000175      0.000000
    -22.87436      0.33991     -1.27230         0.000150      0.000056      0.000000
    -20.44708      0.30499     -3.81689         0.000148     -0.000175      0.000000
     -6.07494     -5.19099     -3.81689         0.000215     -0.000124     -0.000000
    -17.92441     -2.41970     -3.81689        -0.000440     -0.000119     -0.000000
     -6.12246     -2.72966     -1.27230         0.000440      0.000119      0.000000
    -17.97194      0.04162     -1.27230        -0.000215      0.000124      0.000000
 -----------------------------------------------------------------------------------
    total drift:                                0.000000      0.000000      0.000000
```

### From the stresses to their changes

With a finite basis, VASP's normal stresses carry an offset, which its energies don't, and which falls as one over the volume. It can be read from any strain that changes the volume, provided that both its cells settled and stayed in the same state. Between the two signs, Simpson's rule gives the work per volume as (σ₊ + 4σ₀ + σ₋)·ε/3, and the excess of that over the rise in energy per volume, divided by the change in relative volume, is the offset.

| strain | work (MPa) | rise in energy (MPa) | change in relative volume | offset (GPa) |
| --- | --- | --- | --- | --- |
| 1 | 12.12 | -0.87 | 0.040 | 0.325 |
| 2 | 12.26 | -0.98 | 0.040 | 0.331 |
| 3 | 11.88 | -1.32 | 0.040 | 0.330 |

Their median, 0.330 GPa, times the unstrained volume over the cell's own, is taken off every normal stress from here on. The values span 0.006 GPa. That leaves the unstrained cell with a stress of -0.007 0.019 0.002 0.000 0.000 0.000 GPa.

Strain 1. Less the offset, the relaxed stress is 1.075 0.691 0.651 0.690 0.000 0.000 GPa, and the opposite strain's -1.177 -0.721 -0.732 -0.713 0.000 0.000. Half their difference is 1.126 0.706 0.692 0.702 0.000 0.000 GPa. From the first points, with the atoms clamped, it is 1.785 0.771 0.926 0.740 0.000 0.000 GPa. The atoms relaxed away from where the strain put them. Taking half the difference between the two signs, the root mean square and the largest shift of each element are, in mÅ: Zr 40.6 and 59.7; Nd 19.1 and 23.4; Tb 59.4 and 59.4.

Strain 2. Less the offset, the relaxed stress is 0.696 1.812 0.675 0.000 0.743 0.000 GPa, and the opposite strain's -0.735 -1.948 -0.729 0.000 -0.797 0.000. Half their difference is 0.715 1.880 0.702 0.000 0.770 0.000 GPa. From the first points, with the atoms clamped, it is 0.760 2.036 0.783 0.000 0.849 0.000 GPa. The atoms relaxed away from where the strain put them. Taking half the difference between the two signs, the root mean square and the largest shift of each element are, in mÅ: Zr 25.3 and 34.0; Nd 27.0 and 32.0; Tb 54.9 and 54.9.

Strain 3. Less the offset, the relaxed stress is 0.672 0.660 1.686 0.000 0.000 0.749 GPa, and the opposite strain's -0.764 -0.753 -1.876 0.000 0.000 -0.760. Half their difference is 0.718 0.706 1.781 0.000 0.000 0.755 GPa. From the first points, with the atoms clamped, it is 0.914 0.793 1.925 0.000 0.000 1.102 GPa. The atoms relaxed away from where the strain put them. Taking half the difference between the two signs, the root mean square and the largest shift of each element are, in mÅ: Zr 45.8 and 66.9; Nd 27.0 and 35.3; Tb 86.6 and 90.6.

### Checks

The energies give a second estimate of each strain's stiffness, ε·Cε/|ε|², which owes nothing to the stresses. It can be much noisier, since the number of plane waves changes in steps with the cell, and so is only a check against gross errors. The sag is the work done on a cell, by the trapezoid rule, less its rise in energy, as a mean over the two signs. It is near zero if the response is linear, and large if the atoms or electrons fell into another state.

| strain | stiffness from the stresses (GPa) | from the energies (GPa) | mean sag (meV/atom) | largest shift of an atom (mÅ) | largest stress that the fit misses (GPa) |
| --- | --- | --- | --- | --- | --- |
| 1 | 33.5 | 33.0 | 0.063 | 61.0 | 0.013 |
| 2 | 46.7 | 46.3 | 0.047 | 61.0 | 0.004 |
| 3 | 44.8 | 44.5 | 0.035 | 92.4 | 0.013 |

To test the k-mesh, strain 1's relaxed cells were calculated again on a 11×11×3 mesh, without relaxing further. Less the offset, the stress came out, in GPa, as:

```
strain 1          1.0775 0.6909 0.6592 0.7026 0.0000 0.0000
strain 1 reversed -1.1937 -0.7176 -0.7452 -0.7120 0.0000 0.0000
```

Divided by the strain's smallest component, 2%, the change in half their difference moves a constant by at most 0.53 GPa.

To test the strain's size, strain 3 was repeated at half of it.

For ε₃ = 1%, ε₆ = 1.5%, the points were:

```
point 1
DAV:  24    -0.648600094549E+03    0.70306E-06   -0.57415E-06 15720   0.723E-03
   1 F= -.64860009E+03 E0= -.64860009E+03  d E =0.000000E+00
  in kB      -7.61924    -7.17539   -12.80745    -5.44749     0.00000     0.00000
  largest force 53.2 meV/Å
point 2
DAV:  14    -0.648607186438E+03    0.29103E-06   -0.95366E-07 10944   0.567E-03
   1 F= -.64860719E+03 E0= -.64860719E+03  d E =0.000000E+00
  in kB      -6.46116    -6.82034   -12.07899    -3.41481     0.00000     0.00000
  largest force 23.7 meV/Å
point 3
DAV:  10    -0.648607527094E+03    0.84543E-06   -0.85647E-06 18096   0.101E-02
   1 F= -.64860753E+03 E0= -.64860753E+03  d E =0.000000E+00
  in kB      -6.69286    -6.74497   -12.13567    -3.67658     0.00000     0.00000
  largest force 3.4 meV/Å
point 4
DAV:   6    -0.648607531497E+03    0.86985E-06   -0.91871E-06 16688   0.994E-03
   1 F= -.64860753E+03 E0= -.64860753E+03  d E =0.000000E+00
  in kB      -6.71938    -6.80388   -12.17820    -3.64987     0.00000     0.00000
  largest force 1.8 meV/Å
point 5
DAV:  14    -0.648607532783E+03   -0.79199E-08   -0.14306E-08  9024   0.379E-04
   1 F= -.64860753E+03 E0= -.64860753E+03  d E =0.000000E+00
  in kB      -6.69372    -6.78194   -12.16246    -3.65183     0.00000     0.00000
  largest force 1.2 meV/Å
```

For ε₃ = −1%, ε₆ = −1.5%, the points were:

```
point 1
DAV:  31    -0.648599470853E+03   -0.73864E-06   -0.11962E-06 11272   0.374E-03
   1 F= -.64859947E+03 E0= -.64859947E+03  d E =0.000000E+00
  in kB       1.38879     0.55147     6.63804     5.49501     0.00000     0.00000
  largest force 58.0 meV/Å
point 2
DAV:  14    -0.648606651474E+03   -0.58549E-06   -0.14804E-06 11328   0.575E-03
   1 F= -.64860665E+03 E0= -.64860665E+03  d E =0.000000E+00
  in kB       0.25754     0.00826     5.84313     3.43351     0.00000     0.00000
  largest force 15.1 meV/Å
point 3
DAV:  10    -0.648607026639E+03   -0.47889E-06   -0.77887E-06 17368   0.971E-03
   1 F= -.64860703E+03 E0= -.64860703E+03  d E =0.000000E+00
  in kB       0.38733     0.11672     5.91723     3.66880     0.00000     0.00000
  largest force 4.6 meV/Å
point 4
DAV:   7    -0.648607037447E+03   -0.21584E-06   -0.45794E-06 14880   0.670E-03
   1 F= -.64860704E+03 E0= -.64860704E+03  d E =0.000000E+00
  in kB       0.38051     0.07615     5.88078     3.66607     0.00000     0.00000
  largest force 1.3 meV/Å
point 5
DAV:  14    -0.648607037316E+03    0.14552E-09   -0.21482E-08  9264   0.441E-04
   1 F= -.64860704E+03 E0= -.64860704E+03  d E =0.000000E+00
  in kB       0.38712     0.08281     5.88463     3.66488     0.00000     0.00000
  largest force 1.4 meV/Å
```

Less the offset, the relaxed stress is 0.343 0.351 0.889 0.000 0.000 0.365 GPa, and the opposite strain's -0.372 -0.342 -0.922 0.000 0.000 -0.366. Half their difference is 0.357 0.347 0.906 0.000 0.000 0.366 GPa. Doubled, that is 0.715 0.693 1.811 0.000 0.000 0.732 GPa, against the whole strain's 0.718 0.706 1.781 0.000 0.000 0.755. The difference has a part of 0.0046 GPa that is common to the three normal stresses, and at most 0.0255 GPa besides. The first is read as noise in the pressure, which any strain would have, and over a normal strain of 2% it is 0.23 GPa in a constant. The second holds noise as well as any curvature, and over the whole strain's smallest component, 2%, it is 1.28 GPa.

### The tensor

A least-squares fit of a tensor with the crystal's symmetry to all these stresses has 3 to spare. It leaves at most 0.65 GPa unexplained in a constant, and a standard deviation of 0.57 GPa. With the atoms relaxed it is, in GPa:

```
    56.3     35.5     35.2      0.0      0.0      0.0
    35.5     94.0     35.2      0.0      0.0      0.0
    35.2     35.2     89.1      0.0      0.0      0.0
     0.0      0.0      0.0     23.4      0.0      0.0
     0.0      0.0      0.0      0.0     25.7      0.0
     0.0      0.0      0.0      0.0      0.0     25.2
```

With the atoms clamped it is:

```
    89.2     38.3     46.0      0.0      0.0      0.0
    38.3    101.8     39.4      0.0      0.0      0.0
    46.0     39.4     96.2      0.0      0.0      0.0
     0.0      0.0      0.0     24.7      0.0      0.0
     0.0      0.0      0.0      0.0     28.3      0.0
     0.0      0.0      0.0      0.0      0.0     36.7
```

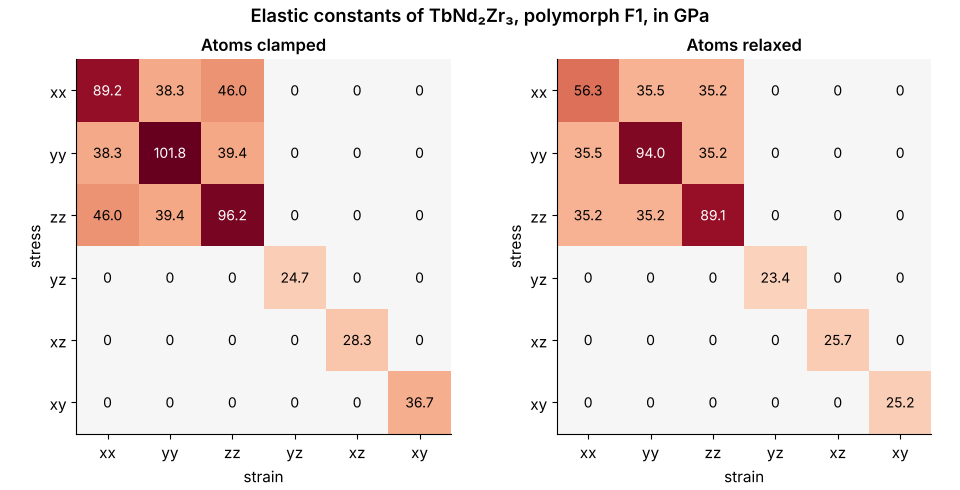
The elastic constants of polymorph F1 in GPa, with the atoms carried along by the strain (left) and after they relax (right). The atoms' own relaxation lowers the six diagonal constants by 5 to 37%.

The error bar of a constant is taken as the root of the summed squares of the fit's scatter, the change with the mesh and the change with the size of the strain, which is √(0.57² + 0.53² + 1.28²) = 1.49 GPa. A constant with an index of 1, 2 or 3 also has the noise in the pressure, which makes √(1.49² + 0.23²) = 1.51 GPa. It covers those alone, as far as the runs here test them. It leaves out the cutoff, the Fourier grids, the limit on forces, the stress left in the unstrained cell, the functional's error and the effect of temperature.

A crystal is mechanically stable if every strain costs energy, which needs all six eigenvalues to be positive in Kelvin's form, where each shear's row and column is multiplied by √2. They are 30.3, 46.8, 50.3, 51.4, 56.3 and 152.8 GPa. It is mechanically stable, since the tensor's least eigenvalue is 30.3 GPa, for a strain in the proportions ε₁ = 1, ε₂ = −0.34, ε₃ = −0.4. This tests uniform strains only. The atoms relax within each strained cell's own size and symmetry, so an unstable vibration need not show.

A strain moves atoms by up to 0.09 Å, and one pair of cells lies 0.06 meV per atom below what a linear response would give, so the softer constants may depend on the strain's size.

### A polycrystal's moduli

The compliance is the tensor's inverse. In 1/TPa it is:

```
   27.37    -7.39    -7.91     0.00     0.00     0.00
   -7.39    14.48    -2.80     0.00     0.00     0.00
   -7.91    -2.80    15.46     0.00     0.00     0.00
    0.00     0.00     0.00    42.75     0.00     0.00
    0.00     0.00     0.00     0.00    38.94     0.00
    0.00     0.00     0.00     0.00     0.00    39.74
```

Voigt's bound gives every grain the same strain. With A = C₁₁ + C₂₂ + C₃₃ = 239.4, B = C₁₂ + C₁₃ + C₂₃ = 106.0 and D = C₄₄ + C₅₅ + C₆₆ = 74.2 GPa, the bulk modulus is (A + 2B)/9 = 50.1 GPa and the shear modulus (A − B + 3D)/15 = 23.7 GPa. Reuss's bound gives every grain the same stress. The same sums of the compliance are A′ = 57.31, B′ = -18.10 and D′ = 121.44 per TPa, so the bulk modulus is 1/(A′ + 2B′) = 47.3 GPa and the shear modulus 15/(4A′ − 4B′ + 3D′) = 22.5 GPa.

Hill's means of the two bounds are K = 48.7 GPa and G = 23.1 GPa. Young's modulus is then 9KG/(3K + G) = 59.9 GPa, and Poisson's ratio (3K − 2G)/(6K + 2G) = 0.295. The universal index of anisotropy comes from the ratios of the bounds, as 5 × 23.738/22.524 + 50.146/47.344 − 6 = 0.33, where an isotropic solid has 0.

Pugh's ratio K/G is 2.11. The larger it is, the more easily the crystal shears for its resistance to compression.

### How it depends on direction

Written with four indices, C_ijkl is the entry of Voigt's matrix, and S_ijkl is that of the compliance above, halved for each of its two pairs of indices that is a shear. Along a unit vector n, Young's modulus is 1/(S_ijkl n_i n_j n_k n_l), and the linear compressibility, by which a pressure shortens that direction, is S_ijkk n_i n_j. The shear modulus and Poisson's ratio also depend on a second direction at right angles, so the table has their ranges. The squares of the three sound speeds are the eigenvalues of C_ijkl n_j n_l over the density. The directions are those of the conventional cell.

| direction | Young's modulus (GPa) | linear compressibility (1/TPa) | shear modulus (GPa) | Poisson's ratio | sound speeds (km/s) |
| --- | --- | --- | --- | --- | --- |
| [1 0 0] | 36.5 | 12.07 | 25.2 to 25.7 | 0.27 to 0.29 | 1.90, 1.92, 2.85 |
| [0 1 0] | 69.1 | 4.29 | 23.4 to 25.2 | 0.19 to 0.51 | 1.84, 1.90, 3.68 |
| [0 0 1] | 64.7 | 4.76 | 23.4 to 25.7 | 0.18 to 0.51 | 1.84, 1.92, 3.58 |
| [1 1 0] | 38.6 | 11.69 | 23.3 to 25.6 | 0.25 to 0.30 | 1.82, 1.92, 2.95 |
| [1 0 1] | 38.4 | 11.75 | 23.7 to 25.1 | 0.27 to 0.28 | 1.84, 1.90, 2.94 |
| [0 1 1] | 59.7 | 4.51 | 25.4 to 28.1 | 0.27 to 0.46 | 1.91, 2.01, 3.54 |
| [1 1 1] | 40.3 | 11.40 | 21.8 to 25.7 | 0.24 to 0.30 | 1.76, 1.92, 3.01 |

Over all directions, given as Cartesian unit vectors, Young's modulus runs from 36.5 GPa along (1.00, 0.00, 0.00) to 70.2 GPa along (0.34, 0.94, 0.00), and the linear compressibility runs from 4.29 per TPa along (0.00, 1.00, 0.00) to 12.07 per TPa along (1.00, 0.00, 0.00). The shear modulus runs from 16.8 to 28.1 GPa, and Poisson's ratio from 0.15 to 0.51.

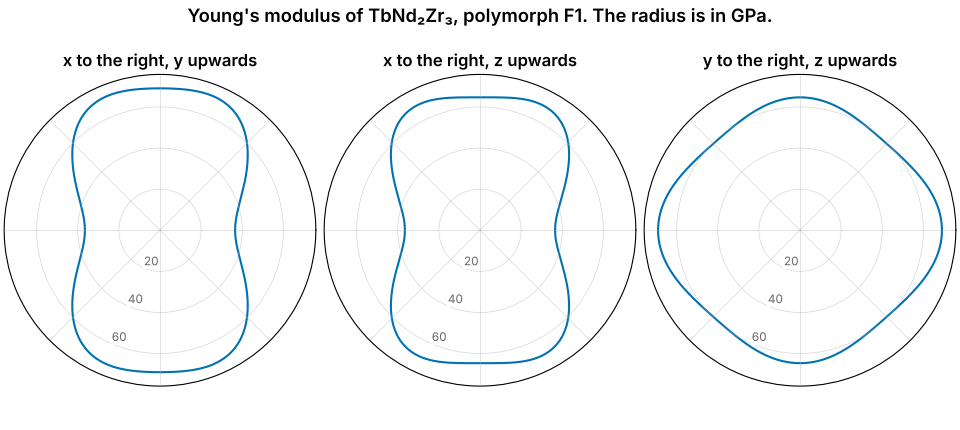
Young's modulus of polymorph F1 along each direction in the three Cartesian planes. An isotropic solid would give three equal circles. Over all directions, in these planes or not, it runs from 36.5 to 70.2 GPa.

### Sound and the Debye temperature

With the standard atomic masses, the cell's 2884.33 u in 690.60 Å³ make a density ρ of 6.935 g/cm³. In a polycrystal the longitudinal speed is √((K + 4G/3)/ρ) = 3.388 km/s and the transverse √(G/ρ) = 1.826 km/s. With these as v_l and v_t, Debye's mean speed is v = [(2/v_t³ + 1/v_l³)/3]^(−1/3) = 2.039 km/s. Averaging the single crystal's own 1/v³ over directions gives 2.027 km/s instead. With 24 atoms in the cell, Debye's wave number is k_D = (6π² N/V)^(1/3) = 1.2720 per Å, and the Debye temperature is ħ k_D v/k_B = 198 K. It governs the lattice's heat capacity at low temperatures, and ignores the optical branches.

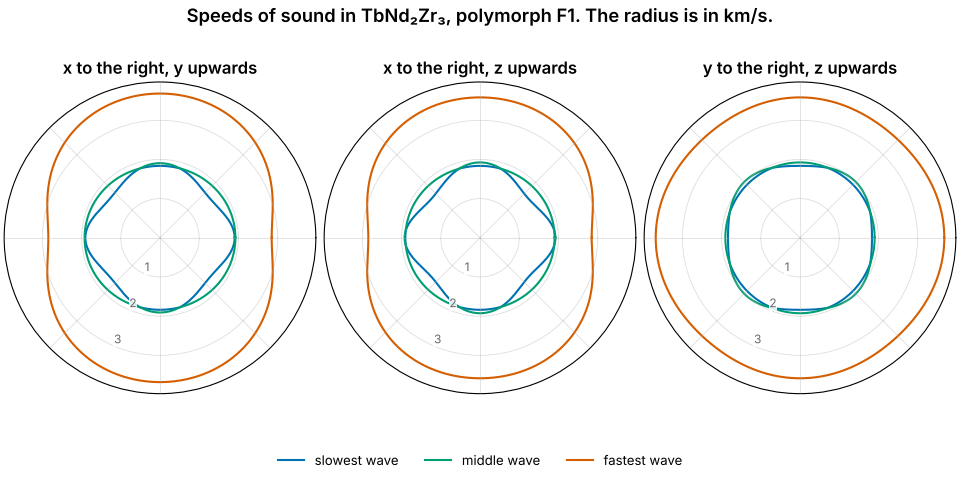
The phase speeds of the three sound waves of polymorph F1 along each direction in the three Cartesian planes. In these planes the slowest falls to 1.59 km/s, and the fastest reaches 3.68 km/s.

For error bars, the working above was repeated on 1,000 tensors. In each, every independent constant was shifted by a Gaussian draw with a standard deviation of 1.49 GPa. The noise in the pressure, 0.23 GPa, was drawn once for all the constants whose indices are both at most 3, and separately for each that has one such index. Half the range that holds the middle 68% of the results gives K = 48.7 ± 0.7 GPa, G = 23.1 ± 0.6 GPa, a Young's modulus of 59.9 ± 1.3 GPa, a Poisson's ratio of 0.295 ± 0.006, a longitudinal speed of 3.39 ± 0.02 km/s, a transverse speed of 1.83 ± 0.02 km/s and a Debye temperature of 198 ± 2 K. These leave out the uncertainty of Hill's mean itself, which the bounds put within ±1.4 GPa for K and ±0.6 GPa for G.

### Films

A film that is held to a substrate has an equal strain e in its plane and no stress on its faces. Its energy per volume is M e², where M is the plane's biaxial modulus, and its strain along the normal is proportional to e. The tensor gives these for the low-index planes:

| plane | biaxial modulus (GPa) | normal strain over e | energy at a misfit of 2% (meV/atom) |
| --- | --- | --- | --- |
| (1 0 0) | 82.3 | -1.26 | 5.9 |
| (0 1 0) | 81.3 | -0.75 | 5.8 |
| (0 0 1) | 82.8 | -0.79 | 6.0 |
| (1 1 0) | 82.8 | -0.74 | 5.9 |
| (1 0 1) | 84.4 | -0.78 | 6.1 |
| (0 1 1) | 74.2 | -0.87 | 5.3 |
| (1 1 1) | 75.2 | -0.86 | 5.4 |

### How far to trust it

These are the constants of a perfect crystal at 0 K without vibrations. Warming usually softens a crystal, and pores soften a polycrystal much more. No error bar here covers the functional's own error.
